# Thermal conductivity of the lattice: Ga2Sb5F21, polymorph S2

The DFT runs are in VASP (r²SCAN+rVV10).

The nominal charges in Ga2Sb5F21 are Ga +3, Sb +3 and F -1.

The phonons here are calculated in the learned interatomic potential that was used for the structure search.

Phonons carry heat in two ways. Each mode travels as a particle until it is scattered, which gives κ = Σ c·v·v·τ/V from its heat capacity c, group velocity v and lifetime τ. Where branches lie closer together than their widths, heat also passes between them like a wave. That second part, the coherence, comes from the terms of the Green–Kubo formula that join two different branches at one wave vector, each weighted by a Lorentzian of their difference in frequency with the sum of their widths. It is negligible in simple crystals, but its share grows with temperature, and it can dominate in large or soft cells. Both need the modes' widths, and so the cubic part of the energy.

## Polymorph S2

The structure (28 atoms in the primitive cell) is at rest in the potential, and its harmonic constants come from a supercell of 2632 atoms.

### How anharmonic it is

Six supercells were drawn at each temperature from the harmonic phonons' own distribution of displacements, with zero-point motion and without modes under 0.3 THz. The measure is the rms of the force that the harmonic constants miss, over the rms of the whole force. The test's supercell is smaller than the phonons', and has harmonic constants of its own. Perturbation theory is taken here to be rough where that passes 0.4.

| T (K) | All atoms | F | Ga | Sb |
| --- | --- | --- | --- | --- |
| 100 | 0.214 | 0.205 | 0.243 | 0.218 |
| 300 | 0.314 | 0.315 | 0.277 | 0.329 |
| 600 | 0.422 | 0.427 | 0.388 | 0.425 |

### Third-order force constants

Each atom of the primitive cell was moved by ±0.03 Å along each axis, together with each atom within 5.18 Å of it, in a supercell of 140 atoms. That took 41,976 supercells. From the force F on a third atom, Φ = −[F(+,+) − F(+,−) − F(−,+) + F(−,−)]/(4h²), where h is the step. The constants were kept for the 23,494 ordered sets of three atoms, the first in the primitive cell, that all lie within that range of one another. They should not depend on the order of the three, and averaging over the orders changed them by 0.65%. They should also sum to zero over any one atom, since moving the whole crystal costs nothing. The cut-off breaks that rule slightly, and restoring it changed them by 0.99%.

### Widths

A mode decays into two others, or merges with one, at a rate given by the golden rule, and its width is that rate over 2π. The sum runs over a mesh of 200 wave vectors, of which 102 are distinct, with tetrahedra for the conservation of energy. Natural isotopes add a width that doesn't depend on temperature. Widths here are full widths in THz, and a lifetime is τ = 1/(2π × width). These are the optical modes at Γ. The rule fails for a mode that is wider than its frequency, and overstates the isotopes' width in a flat branch. No separate long-range electric term is added to the phonons, so the splitting of longitudinal from transverse optical modes is missing at Γ and rough near it.

| Mode | THz | Width at 100 K | 300 K | 600 K | From isotopes | Lifetime at 300 K (ps) |
| --- | --- | --- | --- | --- | --- | --- |
| 4 | 1.09 | 0.0430 | 0.1481 | 0.3014 | 0.0000 | 1.07 |
| 5 | 1.48 | 0.0385 | 0.1316 | 0.2674 | 0.0001 | 1.21 |
| 6 | 1.68 | 0.0402 | 0.1400 | 0.2857 | 0.0001 | 1.14 |
| 7 | 1.78 | 0.0333 | 0.1162 | 0.2371 | 0.0001 | 1.37 |
| 8 | 1.86 | 0.0322 | 0.1148 | 0.2351 | 0.0001 | 1.39 |
| 9 | 2.08 | 0.0493 | 0.1714 | 0.3493 | 0.0001 | 0.928 |
| 10 | 2.13 | 0.0457 | 0.1526 | 0.3103 | 0.0001 | 1.04 |
| 11 | 2.23 | 0.0379 | 0.1294 | 0.2639 | 0.0001 | 1.23 |
| 12 | 2.39 | 0.0503 | 0.1787 | 0.3656 | 0.0000 | 0.891 |
| 13 | 2.40 | 0.0500 | 0.1697 | 0.3455 | 0.0000 | 0.938 |
| 14 | 2.61 | 0.0486 | 0.1661 | 0.3381 | 0.0001 | 0.958 |
| 15 | 2.68 | 0.0610 | 0.2024 | 0.4116 | 0.0002 | 0.786 |
| 16 | 2.79 | 0.0534 | 0.1823 | 0.3714 | 0.0000 | 0.873 |
| 17 | 3.01 | 0.0611 | 0.2042 | 0.4161 | 0.0002 | 0.778 |
| 18 | 3.03 | 0.0567 | 0.1894 | 0.3853 | 0.0002 | 0.839 |
| 19 | 3.25 | 0.0683 | 0.2343 | 0.4778 | 0.0001 | 0.679 |
| 20 | 3.53 | 0.0700 | 0.2380 | 0.4866 | 0.0001 | 0.668 |
| 21 | 3.57 | 0.0668 | 0.2343 | 0.4802 | 0.0002 | 0.679 |
| 22 | 3.70 | 0.0737 | 0.2486 | 0.5058 | 0.0001 | 0.640 |
| 23 | 3.85 | 0.0693 | 0.2330 | 0.4754 | 0.0001 | 0.683 |
| 24 | 4.06 | 0.0678 | 0.2315 | 0.4738 | 0.0000 | 0.688 |
| 25 | 4.13 | 0.0773 | 0.2534 | 0.5150 | 0.0002 | 0.628 |
| 26 | 4.30 | 0.0760 | 0.2596 | 0.5310 | 0.0002 | 0.613 |
| 27 | 4.46 | 0.0733 | 0.2483 | 0.5084 | 0.0001 | 0.641 |
| 28 | 4.62 | 0.0852 | 0.2895 | 0.5920 | 0.0001 | 0.549 |
| 29 | 4.72 | 0.1069 | 0.3730 | 0.7668 | 0.0000 | 0.427 |
| 30 | 4.81 | 0.0911 | 0.3071 | 0.6282 | 0.0001 | 0.518 |
| 31 | 5.02 | 0.1058 | 0.3506 | 0.7142 | 0.0000 | 0.454 |
| 32 | 5.37 | 0.0933 | 0.3158 | 0.6475 | 0.0001 | 0.504 |
| 33 | 5.38 | 0.0905 | 0.3014 | 0.6173 | 0.0001 | 0.528 |
| 34 | 5.55 | 0.1054 | 0.3632 | 0.7471 | 0.0001 | 0.438 |
| 35 | 5.77 | 0.1247 | 0.4101 | 0.8387 | 0.0001 | 0.388 |
| 36 | 5.83 | 0.0728 | 0.2423 | 0.4958 | 0.0002 | 0.656 |
| 37 | 5.96 | 0.0916 | 0.3153 | 0.6530 | 0.0003 | 0.504 |
| 38 | 6.09 | 0.1039 | 0.3431 | 0.7032 | 0.0001 | 0.464 |
| 39 | 6.30 | 0.0979 | 0.3107 | 0.6320 | 0.0002 | 0.512 |
| 40 | 6.56 | 0.0873 | 0.2823 | 0.5767 | 0.0014 | 0.561 |
| 41 | 6.60 | 0.0886 | 0.3049 | 0.6280 | 0.0004 | 0.521 |
| 42 | 6.77 | 0.1358 | 0.4271 | 0.8689 | 0.0001 | 0.372 |
| 43 | 7.10 | 0.0907 | 0.2860 | 0.5835 | 0.0001 | 0.556 |
| 44 | 7.18 | 0.0923 | 0.2977 | 0.6099 | 0.0001 | 0.535 |
| 45 | 7.26 | 0.1218 | 0.3619 | 0.7296 | 0.0000 | 0.440 |
| 46 | 7.45 | 0.1301 | 0.3980 | 0.8072 | 0.0006 | 0.399 |
| 47 | 7.55 | 0.1246 | 0.3797 | 0.7683 | 0.0001 | 0.419 |
| 48 | 7.73 | 0.0947 | 0.2746 | 0.5523 | 0.0001 | 0.579 |
| 49 | 7.89 | 0.1288 | 0.3822 | 0.7729 | 0.0001 | 0.416 |
| 50 | 7.96 | 0.1106 | 0.3422 | 0.6966 | 0.0001 | 0.465 |
| 51 | 8.00 | 0.1132 | 0.3314 | 0.6681 | 0.0002 | 0.480 |
| 52 | 8.29 | 0.1046 | 0.3109 | 0.6294 | 0.0002 | 0.512 |
| 53 | 8.47 | 0.1179 | 0.3420 | 0.6890 | 0.0004 | 0.465 |
| 54 | 8.59 | 0.1173 | 0.3614 | 0.7381 | 0.0003 | 0.440 |
| 55 | 8.83 | 0.1503 | 0.4279 | 0.8594 | 0.0001 | 0.372 |
| 56 | 9.02 | 0.1253 | 0.3789 | 0.7697 | 0.0011 | 0.419 |
| 57 | 9.14 | 0.1373 | 0.4026 | 0.8138 | 0.0000 | 0.395 |
| 58 | 9.35 | 0.1692 | 0.4974 | 1.0056 | 0.0002 | 0.320 |
| 59 | 9.50 | 0.1387 | 0.3921 | 0.7884 | 0.0001 | 0.406 |
| 60 | 10.09 | 0.1884 | 0.5359 | 1.0771 | 0.0005 | 0.297 |
| 61 | 10.34 | 0.1883 | 0.5298 | 1.0647 | 0.0065 | 0.297 |
| 62 | 10.52 | 0.1857 | 0.5001 | 0.9956 | 0.0000 | 0.318 |
| 63 | 10.82 | 0.2710 | 0.7457 | 1.5006 | 0.0005 | 0.213 |
| 64 | 11.58 | 0.2858 | 0.7389 | 1.4686 | 0.0003 | 0.215 |
| 65 | 12.26 | 0.2850 | 0.8156 | 1.6596 | 0.0000 | 0.195 |
| 66 | 12.88 | 0.3035 | 0.7319 | 1.4369 | 0.0006 | 0.217 |
| 67 | 13.14 | 0.2710 | 0.6619 | 1.3022 | 0.0000 | 0.240 |
| 68 | 13.73 | 0.2353 | 0.5622 | 1.1013 | 0.0003 | 0.283 |
| 69 | 14.17 | 0.2878 | 0.6394 | 1.2382 | 0.0002 | 0.249 |
| 70 | 14.64 | 0.3317 | 0.7384 | 1.4243 | 0.0005 | 0.215 |
| 71 | 14.82 | 0.3002 | 0.6429 | 1.2308 | 0.0008 | 0.247 |
| 72 | 15.37 | 0.2150 | 0.5058 | 0.9844 | 0.0009 | 0.314 |
| 73 | 15.80 | 0.1044 | 0.2697 | 0.5330 | 0.0003 | 0.589 |
| 74 | 16.17 | 0.1134 | 0.2644 | 0.5129 | 0.0001 | 0.602 |
| 75 | 16.52 | 0.1868 | 0.4245 | 0.8216 | 0.0006 | 0.374 |
| 76 | 16.86 | 0.1539 | 0.3564 | 0.6904 | 0.0001 | 0.446 |
| 77 | 16.96 | 0.1142 | 0.2563 | 0.4929 | 0.0003 | 0.620 |
| 78 | 17.30 | 0.1297 | 0.3025 | 0.5850 | 0.0002 | 0.526 |
| 79 | 17.83 | 0.1239 | 0.2579 | 0.4874 | 0.0002 | 0.617 |
| 80 | 18.27 | 0.1026 | 0.2068 | 0.3878 | 0.0005 | 0.768 |
| 81 | 18.33 | 0.2536 | 0.4621 | 0.8498 | 0.0009 | 0.344 |
| 82 | 18.45 | 0.1671 | 0.3219 | 0.5983 | 0.0004 | 0.494 |
| 83 | 19.18 | 0.3930 | 0.6742 | 1.2212 | 0.0002 | 0.236 |
| 84 | 19.51 | 0.1626 | 0.3017 | 0.5546 | 0.0011 | 0.526 |

Over the whole mesh at 300 K, with the branches numbered by frequency and the means weighted by heat capacity:

| Branch | Mean THz | Heat capacity (kJ/(m³ K)) | Mean speed (km/s) | Mean width (THz) | Particle conductivity (mW/(m K)) |
| --- | --- | --- | --- | --- | --- |
| 1 | 0.83 | 32.8 | 1.447 | 0.0841 | 97.4 |
| 2 | 1.12 | 33.8 | 1.220 | 0.0832 | 87.6 |
| 3 | 1.30 | 33.8 | 0.987 | 0.0920 | 51.6 |
| 4 | 1.45 | 33.9 | 0.809 | 0.1035 | 15.4 |
| 5 | 1.61 | 33.9 | 0.662 | 0.1091 | 9.4 |
| 6 | 1.75 | 33.8 | 0.617 | 0.1164 | 7.8 |
| 7 | 1.89 | 33.8 | 0.576 | 0.1171 | 6.1 |
| 8 | 2.01 | 33.8 | 0.535 | 0.1258 | 5.2 |
| 9 | 2.12 | 33.7 | 0.564 | 0.1399 | 5.1 |
| 10 | 2.25 | 33.7 | 0.601 | 0.1491 | 5.5 |
| 11 | 2.40 | 33.6 | 0.575 | 0.1646 | 4.3 |
| 12 | 2.52 | 33.6 | 0.559 | 0.1742 | 4.0 |
| 13 | 2.63 | 33.5 | 0.513 | 0.1794 | 3.2 |
| 14 | 2.75 | 33.5 | 0.524 | 0.1799 | 3.3 |
| 15 | 2.87 | 33.5 | 0.484 | 0.1916 | 2.7 |
| 16 | 2.97 | 33.4 | 0.445 | 0.1959 | 2.1 |
| 17 | 3.09 | 33.4 | 0.453 | 0.2032 | 2.2 |
| 18 | 3.20 | 33.3 | 0.423 | 0.2095 | 1.9 |
| 19 | 3.33 | 33.3 | 0.444 | 0.2159 | 2.0 |
| 20 | 3.44 | 33.2 | 0.472 | 0.2248 | 2.3 |
| 21 | 3.56 | 33.1 | 0.478 | 0.2330 | 2.1 |
| 22 | 3.69 | 33.1 | 0.446 | 0.2319 | 1.9 |
| 23 | 3.83 | 33.0 | 0.500 | 0.2333 | 2.3 |
| 24 | 3.98 | 32.9 | 0.473 | 0.2417 | 2.0 |
| 25 | 4.13 | 32.8 | 0.460 | 0.2435 | 1.8 |
| 26 | 4.28 | 32.8 | 0.400 | 0.2484 | 1.4 |
| 27 | 4.43 | 32.7 | 0.425 | 0.2665 | 1.5 |
| 28 | 4.58 | 32.6 | 0.535 | 0.2779 | 2.1 |
| 29 | 4.74 | 32.5 | 0.486 | 0.2847 | 1.8 |
| 30 | 4.86 | 32.4 | 0.428 | 0.2864 | 1.4 |
| 31 | 5.04 | 32.3 | 0.462 | 0.2974 | 1.4 |
| 32 | 5.25 | 32.1 | 0.432 | 0.3119 | 1.3 |
| 33 | 5.41 | 32.0 | 0.401 | 0.3258 | 1.0 |
| 34 | 5.60 | 31.9 | 0.451 | 0.3265 | 1.3 |
| 35 | 5.75 | 31.7 | 0.480 | 0.3241 | 1.5 |
| 36 | 5.89 | 31.6 | 0.432 | 0.3178 | 1.2 |
| 37 | 6.02 | 31.5 | 0.445 | 0.3349 | 1.2 |
| 38 | 6.19 | 31.4 | 0.411 | 0.3282 | 1.3 |
| 39 | 6.36 | 31.3 | 0.408 | 0.3261 | 1.1 |
| 40 | 6.52 | 31.1 | 0.371 | 0.3145 | 0.9 |
| 41 | 6.64 | 31.0 | 0.455 | 0.3272 | 1.2 |
| 42 | 6.82 | 30.9 | 0.415 | 0.3206 | 1.2 |
| 43 | 6.95 | 30.7 | 0.389 | 0.3121 | 0.9 |
| 44 | 7.13 | 30.6 | 0.414 | 0.3116 | 1.1 |
| 45 | 7.28 | 30.4 | 0.418 | 0.3234 | 1.1 |
| 46 | 7.41 | 30.3 | 0.376 | 0.3541 | 0.8 |
| 47 | 7.57 | 30.2 | 0.392 | 0.3322 | 0.9 |
| 48 | 7.76 | 30.0 | 0.310 | 0.3307 | 0.6 |
| 49 | 7.88 | 29.9 | 0.345 | 0.3301 | 0.7 |
| 50 | 8.02 | 29.7 | 0.271 | 0.3395 | 0.4 |
| 51 | 8.15 | 29.6 | 0.342 | 0.3621 | 0.8 |
| 52 | 8.29 | 29.5 | 0.307 | 0.3481 | 0.5 |
| 53 | 8.43 | 29.3 | 0.320 | 0.3308 | 0.6 |
| 54 | 8.67 | 29.1 | 0.288 | 0.3189 | 0.5 |
| 55 | 8.85 | 28.9 | 0.268 | 0.3798 | 0.4 |
| 56 | 9.03 | 28.7 | 0.403 | 0.4295 | 0.7 |
| 57 | 9.22 | 28.5 | 0.275 | 0.4226 | 0.3 |
| 58 | 9.43 | 28.3 | 0.399 | 0.4580 | 0.7 |
| 59 | 9.74 | 27.9 | 0.612 | 0.4573 | 1.6 |
| 60 | 10.06 | 27.6 | 0.428 | 0.4775 | 0.7 |
| 61 | 10.38 | 27.2 | 0.300 | 0.5025 | 0.3 |
| 62 | 10.76 | 26.8 | 0.440 | 0.5681 | 0.6 |
| 63 | 11.02 | 26.4 | 0.473 | 0.6716 | 0.6 |
| 64 | 11.37 | 26.0 | 0.731 | 0.8504 | 1.0 |
| 65 | 12.41 | 24.8 | 0.949 | 0.7502 | 1.9 |
| 66 | 12.90 | 24.2 | 0.867 | 0.6911 | 1.8 |
| 67 | 13.38 | 23.6 | 1.123 | 0.6610 | 2.7 |
| 68 | 13.84 | 23.0 | 0.934 | 0.6920 | 1.8 |
| 69 | 14.23 | 22.5 | 0.588 | 0.6956 | 0.7 |
| 70 | 14.59 | 22.0 | 0.564 | 0.6720 | 0.7 |
| 71 | 14.92 | 21.6 | 0.810 | 0.6411 | 1.6 |
| 72 | 15.45 | 20.9 | 0.493 | 0.4736 | 0.8 |
| 73 | 15.83 | 20.5 | 0.565 | 0.3106 | 1.7 |
| 74 | 16.29 | 19.9 | 0.463 | 0.3006 | 1.1 |
| 75 | 16.49 | 19.6 | 0.531 | 0.3590 | 1.1 |
| 76 | 16.75 | 19.3 | 0.632 | 0.2742 | 1.9 |
| 77 | 17.11 | 18.9 | 0.572 | 0.3019 | 1.5 |
| 78 | 17.80 | 18.0 | 0.645 | 0.3192 | 2.6 |
| 79 | 18.13 | 17.6 | 0.534 | 0.2930 | 1.8 |
| 80 | 18.34 | 17.4 | 0.353 | 0.4080 | 0.5 |
| 81 | 18.51 | 17.2 | 0.331 | 0.3110 | 0.5 |
| 82 | 18.83 | 16.8 | 0.702 | 0.4297 | 2.2 |
| 83 | 19.18 | 16.4 | 0.509 | 0.4559 | 0.8 |
| 84 | 19.52 | 16.0 | 0.599 | 0.2694 | 1.8 |

The heat capacity comes to 2.41 MJ/(m³ K), and the last column to 0.397 W/(m K). The mean mode moves at 0.52 km/s and has a width of 0.32 THz, against a mean spacing between branches of 19.87/84 = 0.24 THz. Weighted by the particle conductivity, the median speed is 1.76 km/s, the median lifetime 2.1 ps and the median mean free path 3.6 nm.

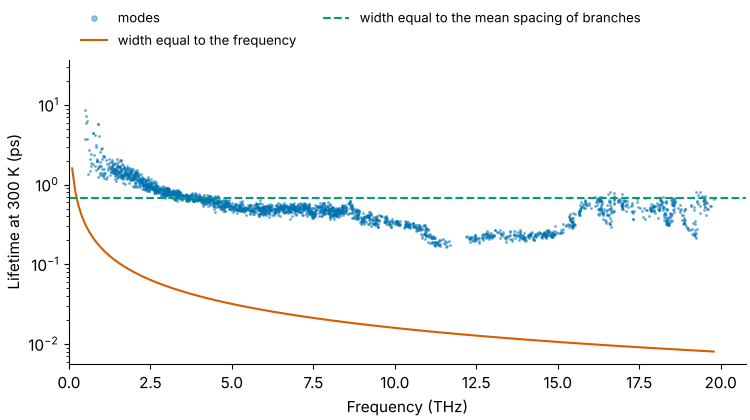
The lifetimes at 300 K of 2,500 modes of S2, picked at random from the mesh's distinct wave vectors. Modes below the dashed line overlap their neighbours, as do some above it where branches crowd. Below the solid line a mode would hardly oscillate, and none of those drawn lies there.

### The conductivity

Conductivities are in W/(m K). x, y and z are the Cartesian axes in which the conventional cell's unit vectors are a = (1.000, 0.000, 0.000), b = (0.163, 0.987, 0.000), c = (0.013, 0.023, 1.000).

| T (K) | xx | yy | zz | yz | xz | xy | Mean as particles | Mean between branches | Mean in total | Width ÷ frequency, capped at 100%, mean by heat capacity |
| --- | --- | --- | --- | --- | --- | --- | --- | --- | --- | --- |
| 50 | 2.824 | 2.825 | 2.189 | 0.273 | −0.014 | −0.086 | 2.553 | 0.059 | 2.612 | 0.8% |
| 100 | 1.410 | 1.459 | 1.196 | 0.106 | −0.023 | −0.068 | 1.149 | 0.206 | 1.355 | 1.8% |
| 150 | 1.084 | 1.183 | 1.012 | 0.066 | −0.026 | −0.065 | 0.761 | 0.332 | 1.093 | 2.8% |
| 200 | 0.960 | 1.088 | 0.966 | 0.050 | −0.028 | −0.063 | 0.579 | 0.426 | 1.005 | 3.6% |
| 300 | 0.865 | 1.021 | 0.953 | 0.036 | −0.031 | −0.060 | 0.397 | 0.549 | 0.946 | 5.3% |
| 400 | 0.825 | 0.994 | 0.954 | 0.030 | −0.032 | −0.059 | 0.303 | 0.621 | 0.924 | 7.0% |
| 500 | 0.804 | 0.978 | 0.956 | 0.026 | −0.033 | −0.059 | 0.245 | 0.667 | 0.912 | 8.7% |
| 600 | 0.790 | 0.967 | 0.957 | 0.023 | −0.033 | −0.058 | 0.206 | 0.699 | 0.905 | 10.4% |
| 750 | 0.778 | 0.956 | 0.957 | 0.019 | −0.034 | −0.058 | 0.165 | 0.732 | 0.897 | 13.0% |
| 900 | 0.771 | 0.948 | 0.957 | 0.016 | −0.034 | −0.058 | 0.138 | 0.754 | 0.892 | 15.5% |

At 300 K the principal values are 0.841, 0.937 and 1.06, and the terms between branches give 58% of the mean. From 300 to 600 K the mean goes as T to the power −0.06, where particles with a classical heat capacity would give −1. The value at 50 K hangs on few modes, and is the least sure.

With the heat capacity C, the mean conductivity gives the diffusivity κ/C, which sets how fast a change of temperature spreads, and the effusivity √(κC), which sets how much heat a surface takes up.

| T (K) | κ (W/(m K)) | C (MJ/(m³ K)) | Diffusivity (mm²/s) | Effusivity (W √s/(m² K)) |
| --- | --- | --- | --- | --- |
| 100 | 1.35 | 1.30 | 1.04 | 1330 |
| 300 | 0.946 | 2.41 | 0.392 | 1510 |
| 600 | 0.905 | 2.73 | 0.332 | 1570 |

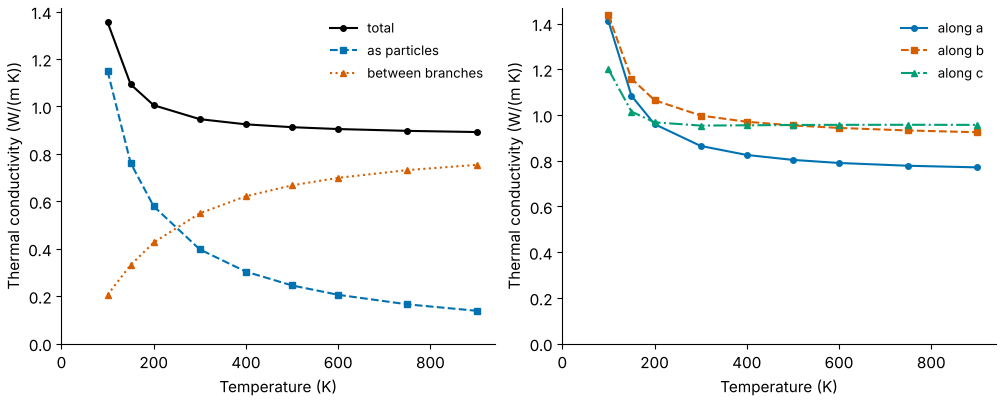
The lattice's thermal conductivity of S2, from the first run (on a mesh, with Lorentzian lines), as the mean over directions with its two parts (left), and in total along the conventional cell's axes (right).

### Which phonons carry it

| Frequency (THz) | Particle conductivity at 300 K (mW/(m K)) |
| --- | --- |
| 0.00 to 0.99 | 194.7 |
| 0.99 to 1.98 | 82.7 |
| 1.98 to 2.97 | 32.3 |
| 2.97 to 3.96 | 16.2 |
| 3.96 to 4.95 | 11.3 |
| 4.95 to 5.94 | 7.5 |
| 5.94 to 6.93 | 7.3 |
| 6.93 to 7.92 | 5.8 |
| 7.92 to 8.91 | 3.3 |
| 8.91 to 9.90 | 3.2 |
| 9.90 to 10.88 | 1.5 |
| 10.88 to 11.87 | 1.7 |
| 11.87 to 12.86 | 2.4 |
| 12.86 to 13.85 | 5.1 |
| 13.85 to 14.84 | 2.5 |
| 14.84 to 15.83 | 2.7 |
| 15.83 to 16.82 | 4.4 |
| 16.82 to 17.81 | 4.6 |
| 17.81 to 18.80 | 4.3 |
| 18.80 to 19.79 | 3.6 |

| Mean free path up to (nm) | Share of the particle conductivity |
| --- | --- |
| 0.12 | 0.7% |
| 0.24 | 5.7% |
| 0.48 | 17.6% |
| 0.96 | 29.8% |
| 1.9 | 41.3% |
| 3.9 | 50.8% |
| 7.7 | 61.0% |
| 15 | 78.0% |

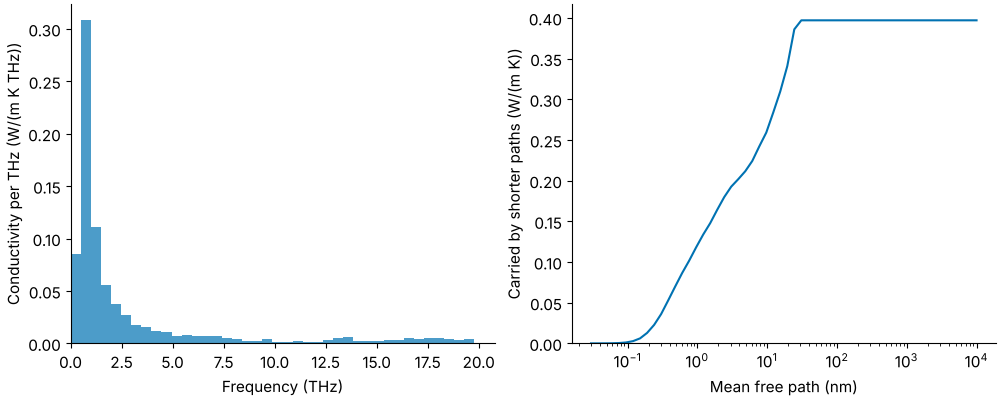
Which phonons of S2 carry the particle part of the conductivity at 300 K, by frequency (left) and accumulated over mean free path (right). Half of it comes from under 1.0 THz, and half from paths shorter than 3.6 nm.

Walls a distance L apart add a rate of about v/L to each mode. This is the mean conductivity with them, taking the terms between branches as unchanged, beside that of an isotopically pure crystal.

| T (K) | Large crystal | L = 10 nm | L = 30 nm | L = 100 nm | L = 1,000 nm | No isotopes |
| --- | --- | --- | --- | --- | --- | --- |
| 100 | 1.35 | 0.694 | 0.912 | 1.13 | 1.32 | 1.36 |
| 300 | 0.946 | 0.819 | 0.880 | 0.920 | 0.943 | 0.946 |
| 600 | 0.905 | 0.862 | 0.885 | 0.898 | 0.904 | 0.905 |

### Convergence

At 300 K, as means over directions in W/(m K):

| Run | Wave vectors | Range of the constants (Å) | As particles | Between branches | Total |
| --- | --- | --- | --- | --- | --- |
| Main | 200 | 5.18 | 0.397 | 0.549 | 0.946 |
| Coarser mesh | 84 | 5.18 | 0.346 | 0.540 | 0.886 |
| Coarser mesh and shorter range | 84 | 4.24 | 0.398 | 0.533 | 0.931 |

The bar below also uses the test against r²SCAN+rVV10 that was made for the thermal expansion, in which the potential's harmonic forces were 0.98 times DFT's, and its anharmonic ones 0.98 times.

The runs' differences give an error bar on the mean at 300 K. Where the finer mesh gives more, what a mesh misses is taken to go as its spacing. The particle part goes as the harmonic constants to the power 3.5, over the square of the cubic ones, and the coherence roughly as the root of the harmonic ones. Scaling each set to match DFT's forces gives the last two rows.

| Source | Arithmetic | Change (W/(m K)) |
| --- | --- | --- |
| Mesh, carried on to an endless one | (0.946 − 0.886)/(∛(200/84) − 1) | 0.179 |
| Range of the constants | 0.931 − 0.886 | 0.045 |
| The potential against DFT, in the particle part | 0.397 × (0.98²/0.98^3.5 − 1) | 0.012 |
| The potential against DFT, in the coherence | 0.549 × (1/√0.98 − 1) | 0.006 |

The root of the sum of their squares is 0.185 W/(m K).

A finite mesh misses the longest sound waves, and relaxation times treat collisions that keep the crystal momentum as if they resisted the flow. Both tend to make the value too low, and leaving out four-phonon scattering and defects makes it too high.

## The polymorph's values

At 300 K the mean is 0.95 ± 0.19 W/(m K). That bar is the mean's alone, and covers the mesh and the range of the third-order constants, and the potential's difference from DFT. It doesn't cover the harmonic supercell's size, four-phonon scattering, the shift of frequencies with temperature or defects, which may matter more.

At 300 K S2 conducts 0.865, 0.998 and 0.954 W/(m K) along its conventional axes a, b and c. Half of its particle part comes from mean free paths under 3.6 nm, and grains of 30 nm would bring the mean down to 0.880 W/(m K).

With the force constants interpolated between the supercell's own wave vectors, S2 has imaginary modes down to 0.65i THz, which are left out of any sum that meets them. At q = (0, 1/2, 0) in the conventional cell's reciprocal axes, interpolation gives 0.65i THz, and a supercell that holds that wave vector gives 0.70 THz. So that mode is an artefact of the interpolation. False softness tends to overstate the atoms' thermal motion, and makes other values that hang on the lowest modes less sure. In S2 42% of the rms force at 600 K isn't harmonic, so its values at that temperature and above are rough. No separate long-range electric term is added to the phonons, so the splitting of longitudinal from transverse optical modes is missing at Γ and rough near it. The values are for a perfect crystal, and assume that the phase survives at each temperature.




Further known sources of error: the mesh of k-points or wave vectors; the Lorentzian lines, which overstate the terms between branches.